# Raman spectrum: Th4Sc2Pd2O13, polymorph F3

The nominal charges in Th4Sc2Pd2O13 are Th +4, Sc +3, Pd +2 and O -2.

The state of this polymorph that was run is F3-1.

## The Raman tensors

A vibration scatters light if it changes the polarisability. The modes are from r²SCAN+rVV10. Third-order perturbation theory in r²SCAN, in our DFT code, gives how a shift of each atom changes the cell's polarisability. It bounds its own error by the change between its k-meshes and by a sum rule.

It returned these slopes of the polarisability in Å², for a shift of each atom along each axis, and 0.268 Å² as the bound on any one's error. They were then made to sum to zero over the atoms, and averaged over the symmetry.

| Atom | Shift | xx | yy | zz | yz | xz | xy |
| --- | --- | --- | --- | --- | --- | --- | --- |
| O1 | x | 16.4482 | 1.8859 | 3.7496 | 1.7543 | -4.8960 | -3.9782 |
| O1 | y | -3.6691 | -3.0877 | -2.9555 | -3.1102 | -1.2951 | 2.1037 |
| O1 | z | -9.7128 | -2.4629 | -2.1471 | -2.9903 | 1.6553 | 1.0319 |
| O2 | x | -16.4482 | -1.8859 | -3.7496 | 1.7543 | 4.8960 | -3.9782 |
| O2 | y | -3.6691 | -3.0877 | -2.9555 | 3.1102 | -1.2951 | -2.1037 |
| O2 | z | 9.7128 | 2.4629 | 2.1471 | -2.9903 | -1.6553 | 1.0319 |
| O3 | x | 0.0000 | 0.0000 | 0.0000 | -4.0068 | 0.0000 | -2.2083 |
| O3 | y | -0.0393 | -7.0747 | -3.0700 | 0.0000 | 0.5505 | 0.0000 |
| O3 | z | 0.0000 | 0.0000 | 0.0000 | -2.9590 | 0.0000 | -0.0622 |
| O4 | x | 0.6072 | -3.1348 | 4.0788 | -0.1529 | 1.8618 | 0.3744 |
| O4 | y | 0.0951 | -0.0369 | -0.2242 | 1.3367 | 0.0250 | -3.2142 |
| O4 | z | 0.5297 | 1.5057 | -3.0995 | -0.7487 | 3.4290 | -0.0527 |
| O5 | x | -0.6072 | 3.1348 | -4.0788 | -0.1529 | -1.8618 | 0.3744 |
| O5 | y | 0.0951 | -0.0369 | -0.2242 | -1.3367 | 0.0250 | 3.2142 |
| O5 | z | -0.5297 | -1.5057 | 3.0995 | -0.7487 | -3.4290 | -0.0527 |
| O6 | x | -11.0271 | -3.8665 | -1.2339 | 1.0640 | 1.8641 | 2.5961 |
| O6 | y | 2.5602 | 2.2917 | 0.2619 | -2.0704 | -1.1588 | -5.3462 |
| O6 | z | 0.6297 | 0.7685 | -2.9452 | 1.4703 | -0.8993 | -1.7178 |
| O7 | x | 1.2583 | -4.7223 | 3.2438 | -0.0434 | 1.0647 | -0.9000 |
| O7 | y | -0.4827 | -0.3454 | -0.4569 | 0.9674 | 0.0157 | -4.1776 |
| O7 | z | 1.5490 | -0.8260 | -4.4096 | -0.7463 | 2.6255 | -1.4563 |
| O8 | x | 10.1255 | 3.4577 | -1.5166 | -2.0229 | -1.9045 | 1.7133 |
| O8 | y | 5.4712 | 4.1543 | 2.0660 | -2.9370 | -0.5462 | 5.5679 |
| O8 | z | -7.5706 | 0.1306 | -1.2405 | 1.8662 | -0.3996 | 0.1982 |
| O9 | x | 11.0271 | 3.8665 | 1.2339 | 1.0640 | -1.8641 | 2.5961 |
| O9 | y | 2.5602 | 2.2917 | 0.2619 | 2.0704 | -1.1588 | 5.3462 |
| O9 | z | -0.6297 | -0.7685 | 2.9452 | 1.4703 | 0.8993 | -1.7178 |
| O10 | x | -0.5462 | -4.1574 | 3.8239 | 0.4627 | 2.3207 | -0.0217 |
| O10 | y | -0.0714 | 0.6370 | -0.2137 | 0.7267 | -0.0448 | -3.2374 |
| O10 | z | 4.2051 | 1.8219 | -1.8977 | -0.0097 | 2.9604 | -2.2671 |
| O11 | x | -10.1255 | -3.4577 | 1.5166 | -2.0229 | 1.9045 | 1.7133 |
| O11 | y | 5.4712 | 4.1543 | 2.0660 | 2.9370 | -0.5462 | -5.5679 |
| O11 | z | 7.5706 | -0.1306 | 1.2405 | 1.8662 | 0.3996 | 0.1982 |
| O12 | x | 0.5462 | 4.1574 | -3.8239 | 0.4627 | -2.3207 | -0.0217 |
| O12 | y | -0.0714 | 0.6370 | -0.2137 | -0.7267 | -0.0448 | 3.2374 |
| O12 | z | -4.2051 | -1.8219 | 1.8977 | -0.0097 | -2.9604 | -2.2671 |
| O13 | x | -1.2583 | 4.7223 | -3.2438 | -0.0434 | -1.0647 | -0.9000 |
| O13 | y | -0.4827 | -0.3454 | -0.4569 | -0.9674 | 0.0157 | 4.1776 |
| O13 | z | -1.5490 | 0.8260 | 4.4096 | -0.7463 | -2.6255 | -1.4563 |
| Sc1 | x | 10.2183 | -1.1704 | 0.9240 | 0.3564 | -0.5105 | 1.6493 |
| Sc1 | y | 0.6498 | 0.8590 | 2.5592 | -3.2162 | 2.2050 | -2.4701 |
| Sc1 | z | -2.9853 | -4.6182 | 0.7686 | 0.9612 | -1.2747 | 0.8190 |
| Sc2 | x | -10.2183 | 1.1704 | -0.9240 | 0.3564 | 0.5105 | 1.6493 |
| Sc2 | y | 0.6498 | 0.8590 | 2.5592 | 3.2162 | 2.2050 | 2.4701 |
| Sc2 | z | 2.9853 | 4.6182 | -0.7686 | 0.9612 | 1.2747 | 0.8190 |
| Pd1 | x | -6.4067 | 0.5423 | -2.8940 | -0.3176 | -2.2641 | 0.0713 |
| Pd1 | y | -4.1547 | 2.1477 | 0.5673 | 0.3552 | 0.4990 | 0.8281 |
| Pd1 | z | -5.6470 | -0.7307 | -0.1282 | -0.0468 | -1.0612 | 0.2571 |
| Pd2 | x | 6.4067 | -0.5423 | 2.8940 | -0.3176 | 2.2641 | 0.0713 |
| Pd2 | y | -4.1547 | 2.1477 | 0.5673 | -0.3552 | 0.4990 | -0.8281 |
| Pd2 | z | 5.6470 | 0.7307 | 0.1282 | -0.0468 | 1.0612 | 0.2571 |
| Th1 | x | 1.2977 | -1.6805 | -0.7699 | 1.0434 | -2.3022 | 2.2702 |
| Th1 | y | -0.2893 | -3.9598 | 0.7506 | -1.5779 | 0.2119 | -0.1097 |
| Th1 | z | 4.1493 | -1.5708 | 0.4003 | 2.1925 | 0.9639 | 0.2826 |
| Th2 | x | 0.0416 | 1.5401 | 1.8217 | -0.1406 | -1.1317 | -2.6705 |
| Th2 | y | -0.0896 | 0.8773 | -0.8198 | 0.5437 | -0.1870 | 0.4041 |
| Th2 | z | -2.7211 | -1.2912 | 1.5706 | -0.4689 | 0.1962 | 2.9361 |
| Th3 | x | -0.0416 | -1.5401 | -1.8217 | -0.1406 | 1.1317 | -2.6705 |
| Th3 | y | -0.0896 | 0.8773 | -0.8198 | -0.5437 | -0.1870 | -0.4041 |
| Th3 | z | 2.7211 | 1.2912 | -1.5706 | -0.4689 | -0.1962 | 2.9361 |
| Th4 | x | -1.2977 | 1.6805 | 0.7699 | 1.0434 | 2.3022 | 2.2702 |
| Th4 | y | -0.2893 | -3.9598 | 0.7506 | 1.5779 | 0.2119 | 0.1097 |
| Th4 | z | -4.1493 | 1.5708 | -0.4003 | 2.1925 | -0.9639 | 0.2826 |

Summing over the atoms with a mode's eigenvector, over the roots of the masses, gives its Raman tensor, in Å²/√amu. A degenerate mode has one for each partner.

| cm⁻¹ | Symmetry | xx | yy | zz | yz | xz | xy |
| --- | --- | --- | --- | --- | --- | --- | --- |
| 85.9 | A | 0.722 | 0.121 | 0.184 | 0.000 | 0.072 | 0.000 |
| 89.0 | B | 0.000 | 0.000 | 0.000 | 0.098 | 0.000 | -0.038 |
| 92.1 | B | 0.000 | 0.000 | 0.000 | -0.144 | 0.000 | 0.132 |
| 93.6 | A | -0.282 | 0.256 | 0.089 | 0.000 | 0.149 | 0.000 |
| 99.1 | A | 0.106 | 0.217 | -0.149 | 0.000 | -0.175 | 0.000 |
| 105.6 | B | 0.000 | 0.000 | 0.000 | -0.273 | 0.000 | -0.170 |
| 111.5 | B | 0.000 | 0.000 | 0.000 | -0.092 | 0.000 | 0.118 |
| 113.0 | A | -0.054 | 0.232 | -0.081 | 0.000 | -0.011 | 0.000 |
| 115.2 | B | 0.000 | 0.000 | 0.000 | 0.121 | 0.000 | -0.208 |
| 129.7 | A | 0.186 | -0.190 | -0.060 | 0.000 | 0.103 | 0.000 |
| 153.6 | B | 0.000 | 0.000 | 0.000 | 0.344 | 0.000 | 0.018 |
| 154.6 | A | 0.103 | 0.259 | 0.383 | 0.000 | 0.102 | 0.000 |
| 162.7 | A | -0.235 | -0.080 | -0.117 | 0.000 | -0.091 | 0.000 |
| 168.2 | B | 0.000 | 0.000 | 0.000 | -0.085 | 0.000 | 0.339 |
| 174.6 | A | 0.597 | 0.285 | -0.077 | 0.000 | -0.013 | 0.000 |
| 204.3 | B | 0.000 | 0.000 | 0.000 | 0.436 | 0.000 | -0.016 |
| 205.3 | A | -1.190 | -0.124 | -0.449 | 0.000 | 0.444 | 0.000 |
| 220.9 | B | 0.000 | 0.000 | 0.000 | 0.118 | 0.000 | -0.674 |
| 235.2 | A | -0.944 | -0.627 | -0.150 | 0.000 | -0.070 | 0.000 |
| 263.9 | B | 0.000 | 0.000 | 0.000 | 0.081 | 0.000 | -0.158 |
| 266.0 | A | 1.206 | -0.402 | -0.107 | 0.000 | -0.715 | 0.000 |
| 282.0 | B | 0.000 | 0.000 | 0.000 | 0.015 | 0.000 | -0.198 |
| 282.2 | A | -1.146 | 0.304 | -0.579 | 0.000 | -0.055 | 0.000 |
| 289.1 | A | -0.023 | 0.905 | -0.449 | 0.000 | 0.206 | 0.000 |
| 299.3 | A | -0.453 | 0.647 | 0.351 | 0.000 | 0.791 | 0.000 |
| 300.3 | B | 0.000 | 0.000 | 0.000 | -0.088 | 0.000 | -0.077 |
| 303.2 | B | 0.000 | 0.000 | 0.000 | -0.283 | 0.000 | -0.204 |
| 307.4 | B | 0.000 | 0.000 | 0.000 | -0.212 | 0.000 | 0.233 |
| 315.0 | B | 0.000 | 0.000 | 0.000 | -0.187 | 0.000 | 0.862 |
| 318.9 | A | 0.461 | 0.337 | 0.407 | 0.000 | 0.650 | 0.000 |
| 336.5 | A | -0.426 | 0.385 | 0.229 | 0.000 | -0.549 | 0.000 |
| 347.2 | B | 0.000 | 0.000 | 0.000 | 0.398 | 0.000 | 0.574 |
| 348.9 | A | 2.517 | 0.120 | -0.001 | 0.000 | -0.004 | 0.000 |
| 354.9 | B | 0.000 | 0.000 | 0.000 | -0.126 | 0.000 | 0.389 |
| 375.1 | B | 0.000 | 0.000 | 0.000 | -0.541 | 0.000 | -1.029 |
| 376.1 | B | 0.000 | 0.000 | 0.000 | 0.229 | 0.000 | -0.105 |
| 383.4 | A | -0.578 | -0.414 | -0.659 | 0.000 | 1.037 | 0.000 |
| 397.5 | B | 0.000 | 0.000 | 0.000 | -0.176 | 0.000 | 1.533 |
| 403.4 | A | 0.504 | 0.031 | -0.068 | 0.000 | 0.998 | 0.000 |
| 408.6 | A | -0.912 | -0.510 | 0.360 | 0.000 | 0.326 | 0.000 |
| 417.5 | B | 0.000 | 0.000 | 0.000 | 0.218 | 0.000 | -0.525 |
| 421.6 | A | 0.120 | -0.299 | 1.280 | 0.000 | -0.672 | 0.000 |
| 435.7 | B | 0.000 | 0.000 | 0.000 | -0.198 | 0.000 | 0.828 |
| 446.4 | A | 0.119 | 1.257 | -0.420 | 0.000 | -0.442 | 0.000 |
| 450.5 | A | 0.675 | -0.166 | -1.125 | 0.000 | 1.114 | 0.000 |
| 462.8 | B | 0.000 | 0.000 | 0.000 | -0.760 | 0.000 | 1.228 |
| 468.1 | B | 0.000 | 0.000 | 0.000 | -0.021 | 0.000 | -0.003 |
| 482.6 | A | -2.551 | 1.197 | 0.894 | 0.000 | 0.153 | 0.000 |
| 485.3 | A | -0.970 | 0.459 | -1.276 | 0.000 | 0.177 | 0.000 |
| 490.8 | A | 0.308 | -1.672 | 2.357 | 0.000 | 1.007 | 0.000 |
| 494.6 | B | 0.000 | 0.000 | 0.000 | 1.007 | 0.000 | -1.693 |
| 535.3 | A | -5.373 | -2.146 | -0.692 | 0.000 | 0.834 | 0.000 |
| 543.8 | B | 0.000 | 0.000 | 0.000 | -1.405 | 0.000 | 0.590 |
| 573.4 | A | -1.005 | -1.502 | 0.559 | 0.000 | -0.336 | 0.000 |
| 581.9 | B | 0.000 | 0.000 | 0.000 | -0.308 | 0.000 | -1.459 |
| 587.8 | B | 0.000 | 0.000 | 0.000 | -0.256 | 0.000 | 1.077 |
| 597.5 | A | -4.126 | -1.903 | -0.414 | 0.000 | 0.671 | 0.000 |
| 615.0 | B | 0.000 | 0.000 | 0.000 | -1.606 | 0.000 | 0.920 |
| 634.3 | B | 0.000 | 0.000 | 0.000 | -0.907 | 0.000 | -1.769 |
| 646.2 | A | -5.244 | -0.755 | -1.514 | 0.000 | 1.164 | 0.000 |

## The lines of a powder

A powder sees only a tensor's mean a and its anisotropy γ, summed in squares over any partners. The activity, here for each primitive cell, is 45a² + 7γ², and the depolarisation ratio is 3γ²/(45a² + 4γ²), which is 0.75 unless the mode keeps the whole symmetry. For the strongest line, at 535 cm⁻¹ (A), a² = 7.4915 and γ² = 19.3051 Å⁴/amu, so 45a² + 7γ² = 472.25. A line's area is the activity times (ν₀ − ν)⁴ (n + 1)/ν, where ν₀ is the laser's 18,797 cm⁻¹ and n is the mode's occupation, here 0.083 at 300 K. These modes include polar ones. Light that is sent straight back makes a wave along its own path, whose field mixes those modes and moves some of their scattering to other frequencies. So the waves were found for 300 directions, and each one's scattering was shared among the modes that it is made of, with a weight of 1/(1 + (Δ/15 cm⁻¹)⁴) for its distance Δ from each. That usually lowers a polar line's activity, and mixing can raise it. The depolarisation ratios are those of the plain tensors. For this line the activity that is seen becomes 283.90. As the share of the light that is sent straight back, this line's is 134 × 10⁻⁹ per cm and steradian.

| cm⁻¹ | Symmetry | a² | γ² | Activity (Å⁴/amu) | Activity seen | Depolarisation | Area (strongest = 100) | Kinetic energy and motion |
| --- | --- | --- | --- | --- | --- | --- | --- | --- |
| 85.9 | A | 0.117 | 0.342 | 7.67 | 7.67 | 0.15 | 50.8 | Th 83% |
| 89.0 | B | 0 | 0.0328 | 0.229 | 0.232 | 0.75 | 1.4 | Th 80% |
| 92.1 | B | 0 | 0.115 | 0.802 | 0.813 | 0.75 | 4.7 | Th 78% |
| 93.6 | A | 0.0004 | 0.294 | 2.08 | 2.13 | 0.74 | 12.1 | Th 84% |
| 99.1 | A | 0.0034 | 0.197 | 1.53 | 1.54 | 0.63 | 7.8 | Th 89% |
| 105.6 | B | 0 | 0.311 | 2.18 | 1.88 | 0.75 | 8.6 | Th 73% |
| 111.5 | B | 0 | 0.0673 | 0.471 | 0.495 | 0.75 | 2.0 | Th 47%, Pd 34% |
| 113.0 | A | 0.0011 | 0.0906 | 0.682 | 0.763 | 0.66 | 3.1 | Pd 57%, Th 31% |
| 115.2 | B | 0 | 0.174 | 1.22 | 1.09 | 0.75 | 4.2 | Pd 55%, Th 33% |
| 129.7 | A | 0.0005 | 0.142 | 1.01 | 1.06 | 0.72 | 3.3 | Th 78% |
| 153.6 | B | 0 | 0.356 | 2.49 | 2.65 | 0.75 | 6.3 | Pd 46%, Th 37% |
| 154.6 | A | 0.0616 | 0.0903 | 3.40 | 3.46 | 0.09 | 8.1 | Th 28%, Pd 27%, Sc 23% |
| 162.7 | A | 0.0208 | 0.0445 | 1.25 | 1.28 | 0.12 | 2.7 | Sc 45%, Th 29%, Pd 16% |
| 168.2 | B | 0 | 0.366 | 2.56 | 2.57 | 0.75 | 5.2 | Th 72%, Pd 15% |
| 174.6 | A | 0.0720 | 0.341 | 5.63 | 5.23 | 0.22 | 9.9 | Th 41%, Pd 36% |
| 204.3 | B | 0 | 0.572 | 4.00 | 8.69 | 0.75 | 12.7 | Sc 68%, Pd 19% |
| 205.3 | A | 0.346 | 1.48 | 25.9 | 21.6 | 0.21 | 31.4 | Pd 60%, Th 19% |
| 220.9 | B | 0 | 1.41 | 9.84 | 9.72 | 0.75 | 12.5 | Sc 49%, O 30%, Th 17% |
| 235.2 | A | 0.329 | 0.495 | 18.3 | 18.6 | 0.09 | 21.8 | O 41%, Sc 36%, Th 20% |
| 263.9 | B | 0 | 0.0943 | 0.660 | 6.52 | 0.75 | 6.4 | O 69%, Sc 20% |
| 266.0 | A | 0.0541 | 3.73 | 28.6 | 20.5 | 0.64 | 19.8 | O 69%, Sc 27%; stretches Sc–O |
| 282.0 | B | 0 | 0.118 | 0.825 | 6.27 | 0.75 | 5.5 | O 91% |
| 282.2 | A | 0.224 | 1.61 | 21.4 | 16.0 | 0.29 | 14.1 | Sc 51%, O 36% |
| 289.1 | A | 0.0208 | 1.56 | 11.9 | 11.7 | 0.65 | 9.9 | O 73%, Sc 19% |
| 299.3 | A | 0.0331 | 2.85 | 21.4 | 13.0 | 0.66 | 10.4 | O 94% |
| 300.3 | B | 0 | 0.0410 | 0.287 | 4.59 | 0.75 | 3.7 | O 82%, Sc 15% |
| 303.2 | B | 0 | 0.364 | 2.55 | 6.48 | 0.75 | 5.1 | O 93% |
| 307.4 | B | 0 | 0.298 | 2.09 | 5.96 | 0.75 | 4.6 | Sc 50%, O 41% |
| 315.0 | B | 0 | 2.33 | 16.3 | 12.5 | 0.75 | 9.3 | O 89% |
| 318.9 | A | 0.161 | 1.28 | 16.2 | 12.3 | 0.31 | 8.9 | O 88% |
| 336.5 | A | 0.0039 | 1.46 | 10.4 | 7.39 | 0.73 | 5.0 | O 84% |
| 347.2 | B | 0 | 1.46 | 10.2 | 12.3 | 0.75 | 7.9 | O 87% |
| 348.9 | A | 0.773 | 6.05 | 77.1 | 63.5 | 0.31 | 40.6 | O 80%, Sc 19%; stretches Sc–O |
| 354.9 | B | 0 | 0.501 | 3.51 | 10.1 | 0.75 | 6.3 | O 91% |
| 375.1 | B | 0 | 4.05 | 28.4 | 17.6 | 0.75 | 10.1 | O 84%; stretches Sc–O |
| 376.1 | B | 0 | 0.191 | 1.34 | 7.66 | 0.75 | 4.4 | O 94% |
| 383.4 | A | 0.303 | 3.27 | 36.6 | 36.0 | 0.37 | 20.1 | O 93% |
| 397.5 | B | 0 | 7.15 | 50.0 | 49.1 | 0.75 | 26.0 | O 99% |
| 403.4 | A | 0.0242 | 3.27 | 24.0 | 22.3 | 0.69 | 11.6 | O 95% |
| 408.6 | A | 0.125 | 1.59 | 16.8 | 17.0 | 0.40 | 8.7 | O 97% |
| 417.5 | B | 0 | 0.969 | 6.78 | 7.89 | 0.75 | 3.9 | O 95% |
| 421.6 | A | 0.135 | 3.36 | 29.6 | 20.7 | 0.52 | 10.1 | O 98% |
| 435.7 | B | 0 | 2.17 | 15.2 | 8.71 | 0.75 | 4.1 | O 94% |
| 446.4 | A | 0.102 | 2.78 | 24.1 | 20.1 | 0.53 | 9.0 | O 96% |
| 450.5 | A | 0.0420 | 6.16 | 45.0 | 44.5 | 0.70 | 19.8 | O 96% |
| 462.8 | B | 0 | 6.25 | 43.8 | 24.3 | 0.75 | 10.4 | O 95% |
| 468.1 | B | 0 | 0.0013 | 0.0091 | 13.0 | 0.75 | 5.5 | O 98% |
| 482.6 | A | 0.0235 | 13.1 | 92.6 | 73.8 | 0.74 | 29.9 | O 92% |
| 485.3 | A | 0.355 | 2.67 | 34.6 | 44.7 | 0.30 | 17.9 | O 97% |
| 490.8 | A | 0.110 | 15.2 | 111 | 113 | 0.69 | 44.9 | O 97% |
| 494.6 | B | 0 | 11.6 | 81.5 | 66.7 | 0.75 | 26.1 | O 99% |
| 535.3 | A | 7.49 | 19.3 | 472 | 284 | 0.14 | 100.0 | O 92%; stretches Pd–O |
| 543.8 | B | 0 | 6.97 | 48.8 | 113 | 0.75 | 38.9 | O 93%; stretches Pd–O |
| 573.4 | A | 0.422 | 3.81 | 45.7 | 53.2 | 0.33 | 17.1 | O 87% |
| 581.9 | B | 0 | 6.67 | 46.7 | 61.2 | 0.75 | 19.3 | O 97% |
| 587.8 | B | 0 | 3.68 | 25.7 | 50.8 | 0.75 | 15.8 | O 95%; stretches Pd–O |
| 597.5 | A | 4.61 | 11.8 | 290 | 129 | 0.14 | 39.3 | O 96% |
| 615.0 | B | 0 | 10.3 | 71.9 | 58.1 | 0.75 | 17.1 | O 90%; stretches Pd–O |
| 634.3 | B | 0 | 11.9 | 83.0 | 99.9 | 0.75 | 28.2 | O 95%; stretches Pd–O and Sc–O |
| 646.2 | A | 6.27 | 21.4 | 432 | 223 | 0.17 | 61.4 | O 92%; stretches Pd–O and Sc–O |

The Raman tensors are static ones, which hold for a laser well below the crystal's electronic transitions. On its k-mesh, r²SCAN+rVV10 gives a gap of 2.40 eV and a smallest direct gap of 2.44 eV. The r²SCAN run for the field gives a gap of 2.41 eV on its own mesh. HSE06 gives 3.85 eV, on the mesh of its run in a field. The laser's 2.33 eV is 0.07 eV below the smallest calculated gap, where the approach to resonance can already strengthen some lines more than others.

These gaps are only a guide to where absorption starts, since semilocal functionals tend to make gaps too small, a k-mesh can miss the band edges, and excitons are left out. The modes' frequencies and symmetries don't depend on the laser, but the strengths are those of scattering far from resonance, and a spectrum measured with this laser may have different ones.

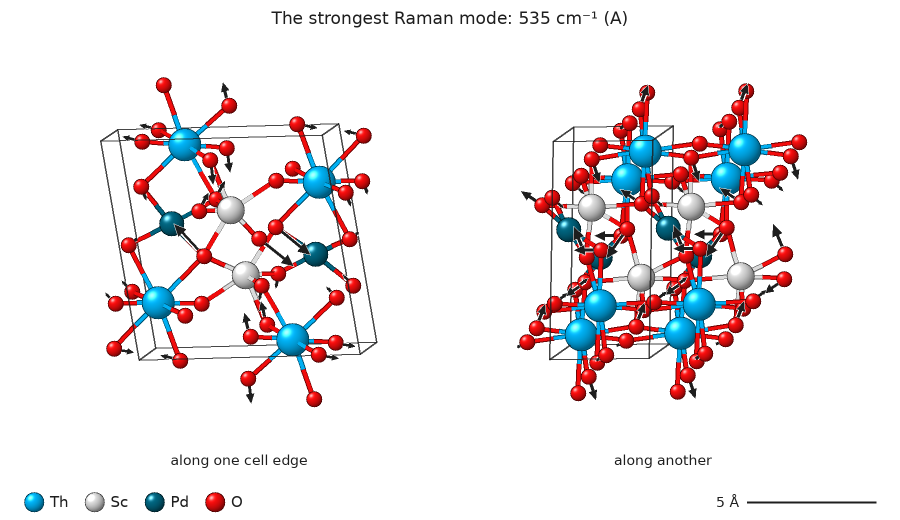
The strongest Raman mode of polymorph F3 of Th4Sc2Pd2O13, at 535 cm⁻¹ (A). Its kinetic energy and motion: O 92%; stretches Pd–O. The arrows give the atoms' displacements, much enlarged and seen along two edges of the cell. Those under 15% of the largest are left out.

With each line a Lorentzian of 6 cm⁻¹, an assumed width, the spectrum's peaks are as follows, in % of the tallest.

| cm⁻¹ | Height |
| --- | --- |
| 86 | 52.0 |
| 92 | 25.2 |
| 105 | 12.9 |
| 113 | 9.9 |
| 130 | 4.5 |
| 154 | 14.6 |
| 163 | 6.4 |
| 168 | 8.5 |
| 174 | 11.6 |
| 205 | 42.0 |
| 221 | 14.7 |
| 235 | 22.2 |
| 266 | 24.6 |
| 282 | 22.0 |
| 289 | 14.8 |
| 300 | 18.1 |
| 316 | 14.8 |
| 337 | 8.9 |
| 349 | 46.8 |
| 376 | 17.6 |
| 384 | 23.1 |
| 398 | 29.6 |
| 403 | 20.1 |
| 408 | 15.1 |
| 421 | 13.3 |
| 436 | 7.0 |
| 450 | 24.2 |
| 463 | 14.8 |
| 468 | 11.7 |
| 484 | 47.9 |
| 491 | 60.8 |
| 535 | 100.0 |
| 544 | 48.7 |
| 574 | 20.9 |
| 582 | 25.7 |
| 588 | 23.9 |
| 598 | 40.8 |
| 615 | 19.2 |
| 634 | 31.2 |
| 646 | 60.4 |

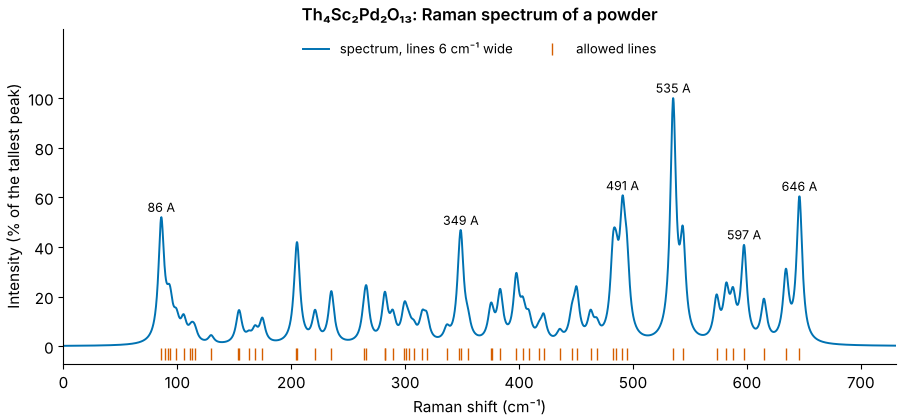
The Stokes Raman spectrum of a powder of polymorph F3 of Th4Sc2Pd2O13, for a laser at 532 nm and 300 K, with resonance left out, with an assumed width of 6 cm⁻¹. The ticks mark every real line that symmetry allows.

## Error bars

The program's bound of 0.268 Å² is 2% of the largest slope, 16.4 Å². An area goes as a slope's square, so the strongest lines' areas are within about 4%, and weak lines' less well.

The error bars are numerical, and rounded up. They leave out the functional's own error, which is usually the larger, and all effects of temperature.

```
Our DFT code, r²SCAN, the Raman tensors by third-order perturbation theory: 21 atoms (C2 at rest), 6×3×3 k-points, 500 eV, 3.7 min on one NVIDIA H100 GPU
```

## Limits

The polarisability is the static one. Widths are assumed, and overtones and longitudinal lines are left out.
